# Band edges against the vacuum: Sr6Ti3Ge2RuO18, polymorph F1

The nominal charges in Sr6Ti3Ge2RuO18 are Sr +2, Ti +4, Ge +4, Ru +4 and O -2.

## Set-up

The slabs are cut from F1-2, the ordering of polymorph F1 that stands for the most weight at 300 K, 48%. All the spins start parallel, as in the lowest order that fits the crystal's cell. No other order or filling of the orbitals was tried in the slabs. U is 1.7 eV on Ru, as calculated for this crystal. The crystal's cell and atoms were relaxed without U, and are kept. The slabs are those of the surface energies, with the same indices.

A crystal's levels have no zero of their own, so a slab ties them to the vacuum. A thin slab's own levels are moved by its faces and by confinement, so the crystal's edges are carried into it instead, by the potential at the cores of the atoms in its middle. The ionisation energy runs from the valence top to the vacuum, and the electron affinity from the conduction bottom. Both depend on the face, through its dipole.

## The crystal

In r²SCAN+rVV10+U on a 2×2×2 mesh, VASP printed the potential at each atom's core, and the levels at the k-points of the two edges:

```
 average (electrostatic) potential at core
       1-117.0036       2-116.9723       3-117.4569       4-117.3024       5-117.3248
       6-117.4293       7-116.9913       8-116.9409       9-117.3910      10-116.9897
      11-116.9184      12-117.0065      13-117.4569      14-116.9723      15-117.0036
      16-116.9442      17-116.9377      18-117.1102      19-117.0023      20-117.2723
      21-116.9549      22-117.0065      23-116.9184      24-116.9897      25-117.3910
      26-116.9409      27-116.9913      28-117.4293      29-117.3248      30-117.3024
      31-116.9549      32-117.2723      33-117.0023      34-117.1102      35-116.9377
      36-116.9442      37-103.8177      38-103.8103      39-103.8177      40-103.7477
      41-103.8103      42-103.7477      43 -33.2155      44 -33.2267      45 -33.2155
      46 -33.2267      47 -57.8756      48 -57.8603      49 -57.7808      50 -57.7877
      51 -57.8756      52 -57.7782      53 -57.7722      54 -57.7877      55 -57.7808
      56 -57.8603      57 -57.7722      58 -57.7782      59 -98.9623      60 -98.9623

 spin component 2
 k-point     5 :       0.5000    0.0000    0.5000
  band No.  band energies     occupation 
    244       5.2023      1.00000
    245       6.2777      1.00000
    246       6.3200      1.00000
    247       7.3603      0.00000
    248       7.5409      0.00000
    249       7.5732      0.00000

 spin component 2
 k-point     1 :       0.0000    0.0000    0.0000
  band No.  band energies     occupation 
    244       5.2889      1.00000
    245       6.2251      1.00000
    246       6.2265      1.00000
    247       7.2741      0.00000
    248       7.5293      0.00000
    249       7.5399      0.00000
```

The highest filled level is 6.320 eV and the lowest empty one 7.274, on the crystal's own zero. The gap on this mesh is 0.954 eV.

## The (001) face

The slab has 120 atoms in 2 repeats of the crystal, and as cut is 17.8 Å thick. No thicker one was run in DFT.

This is VASP's electrostatic energy of an electron, averaged over planes, on the slab's own zero. Each pair is a height above the slab's middle in Å and the energy in eV.

```
−16.12 6.042; −15.62 6.043; −15.12 6.045; −14.62 6.048; −14.12 6.052; −13.62 6.057; −13.12 6.062; −12.62 6.067; −12.12 6.071; −11.62 6.069; −11.12 6.041; −10.62 5.920; −10.12 5.480; −9.62 3.899; −9.12 2.930; −8.62 0.560; −8.12 −7.835; −7.62 −8.752; −7.12 −3.904; −6.62 −2.005; −6.12 −2.454; −5.62 −10.587; −5.12 −4.085; −4.62 −1.126; −4.12 −2.177; −3.62 −8.390; −3.12 −8.388; −2.62 −2.282; −2.12 −3.099; −1.62 −3.788; −1.12 −11.860; −0.62 −4.499; −0.12 −1.600; 0.38 −2.440; 0.88 −9.428; 1.38 −8.495; 1.88 −2.987; 2.38 −3.095; 2.88 −4.078; 3.38 −11.015; 3.88 −3.511; 4.38 −0.889; 4.88 −1.850; 5.38 −8.019; 5.88 −6.983; 6.38 −2.472; 6.88 −2.744; 7.38 −3.319; 7.88 −7.679; 8.38 −1.745; 8.88 0.323; 9.38 1.406; 9.88 4.346; 10.38 5.499; 10.88 5.672; 11.38 5.688; 11.88 5.676; 12.38 5.661; 12.88 5.646; 13.38 5.634; 13.88 5.624; 14.38 5.616; 14.88 5.610; 15.38 5.606; 15.88 5.604
```

The vacuum level, read 1.5 Å from the cell's edge, is 6.046 eV below the slab and 5.609 above it. It changes by 0.007 eV over the next 0.7 Å inward.

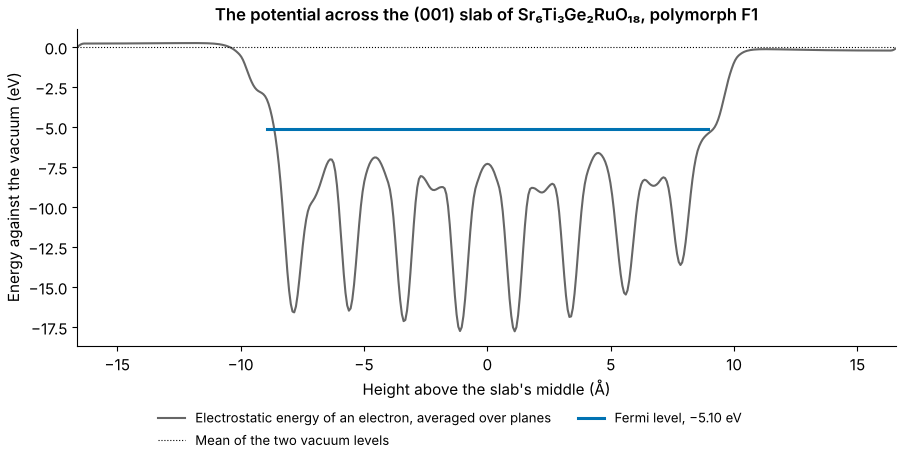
The potential across the (001) slab in r²SCAN+rVV10+U, with its Fermi level. The step at the cell's edge is the dipole correction.

```
 E-fermi :   0.7302     XC(G=0):  -7.0505     alpha+bet : -9.2886
```

The slab's Fermi level is 0.730 eV, so its work function is 5.32 and 4.88 eV below and above. The crystal has a gap and this slab has none, so the face's own states hold the Fermi level, and it gives no band edges.

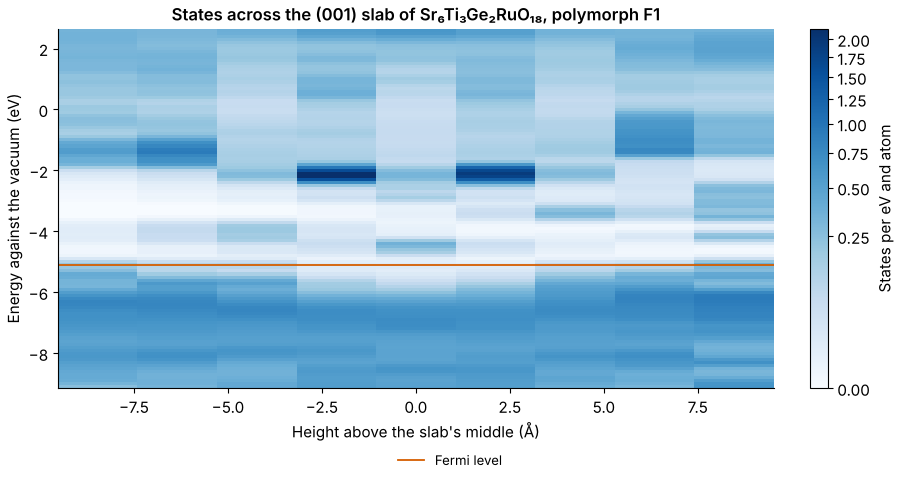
The density of states in slices across the (001) slab in r²SCAN+rVV10+U, counting only what lies within the atoms' spheres, with each atom shared between its two nearest slices. It comes from a 3×3×1 mesh with each level broadened by a Gaussian of 0.1 eV, so edges are blurred and a wide band can show false dips. The colour scale is stretched at its low end, so that faint states show.

## Limits

The faces are clean and in vacuum. Water, adsorbates or another termination add dipoles, which would move these levels. Spin–orbit coupling is left out, and would move an edge that lies on a heavy element. An edge that lies in a shell with a U moves with that U, whose own error isn't in the bar, and multiplets are left out. (001) gives no band edges, since its slab has no gap, so the face's own states set the potential inside it.
